# Absorption with the atoms in motion: Ca5Mg4H14S2, polymorph F1

The nominal charges in Ca5Mg4H14S2 are Ca +2, Mg +2, H -1 and S -2.

## Absorption with the atoms in motion, of Ca5Mg4H14S2 in polymorph F1

Structure: F1-1 (P1), 50 atoms; these results are for that ordering alone

Displacing a supercell's atoms lets light drive transitions that the static crystal forbids, by momentum or by symmetry, and it shifts and smears the allowed ones. So the independent-particle spectrum of the main supercell of 100 atoms, from the calculation of the gap against temperature, is compared at rest and as displaced for 300 K. Each is VASP's, in r²SCAN+rVV10 at the held density, on a 3×3×2 mesh of 9 distinct wave vectors, with Gaussians of 0.1 eV. It is used up to 6.56 eV, within which the empty bands cover every transition. The density comes from one wave vector and the mesh need not have the crystal's symmetry, so directions that should be alike can differ a little.

### At rest

The least gap on the mesh is 3.1542 eV. VASP printed these diagonal components:

```
  frequency dependent IMAGINARY DIELECTRIC FUNCTION (independent particle, no local field effects) density-density
     E(ev)      X         Y         Z
    2.500000    0.000000    0.000000    0.000000
    2.600000    0.000000    0.000000    0.000000
    2.700000    0.000000    0.000000    0.000000
    2.800000    0.000000    0.000000    0.000000
    2.900000    0.000004    0.000041    0.000007
    3.000000    0.000364    0.003315    0.000585
    3.100000    0.008985    0.044072    0.007525
    3.200000    0.099575    0.153229    0.026236
    3.300000    0.331195    0.282737    0.060369
    3.400000    0.385792    0.309068    0.097709
    3.500000    0.333438    0.274186    0.152788
    3.600000    0.406159    0.490070    0.289495
    3.700000    0.519508    0.809195    0.364988
    3.800000    0.499435    0.975745    0.476398
    3.900000    0.622765    1.127211    0.705684
    4.000000    0.694780    1.715361    0.891370
    4.100000    0.748659    2.233233    1.158619
    4.200000    0.836681    2.332715    1.623949
    4.300000    1.092938    2.886302    2.304730
    4.400000    1.414671    3.610722    2.692272
    4.500000    1.852092    4.219901    2.843694
    4.600000    1.904460    5.305621    3.194236
    4.700000    2.148719    5.425771    3.520619
    4.800000    2.853266    4.949905    4.219090
    4.900000    3.658514    5.502162    5.442874
    5.000000    4.746917    6.081396    6.165601
    5.100000    5.793029    6.039855    6.574121
    5.200000    5.680688    6.230766    6.374805
    5.300000    5.933490    6.767873    6.062732
    5.400000    6.524686    7.063313    6.165970
    5.500000    7.194705    7.318099    6.637337
    5.600000    7.443929    7.223617    6.987904
    5.700000    7.574151    6.891110    7.042874
    5.800000    7.770644    6.677458    7.612865
    5.900000    7.855933    7.048337    7.812909
    6.000000    7.803337    7.237277    7.211889
    6.100000    7.819944    7.014839    7.256522
    6.200000    7.790967    6.459075    7.450212
    6.300000    7.895168    6.172798    7.285515
    6.400000    7.639986    5.889706    6.748600
    6.500000    7.577156    5.895991    6.642251
```

### At 300 K, pattern 1, forward

The least gap on the mesh is 2.8186 eV. VASP printed these diagonal components:

```
  frequency dependent IMAGINARY DIELECTRIC FUNCTION (independent particle, no local field effects) density-density
     E(ev)      X         Y         Z
    2.500000    0.000000    0.000001    0.000000
    2.600000    0.000030    0.000310    0.000019
    2.700000    0.002243    0.010423    0.000661
    2.800000    0.045593    0.066836    0.005555
    2.900000    0.225611    0.157653    0.031748
    3.000000    0.279606    0.231873    0.086031
    3.100000    0.187217    0.233423    0.110412
    3.200000    0.239138    0.255821    0.153359
    3.300000    0.292420    0.332930    0.193134
    3.400000    0.336224    0.384104    0.213977
    3.500000    0.480092    0.587734    0.333898
    3.600000    0.569731    0.756218    0.546068
    3.700000    0.598004    0.978600    0.766170
    3.800000    0.727302    1.259539    1.024743
    3.900000    0.829746    1.499582    1.296967
    4.000000    0.891069    1.776562    1.517635
    4.100000    1.016363    2.113163    1.824326
    4.200000    1.195973    2.711670    2.347057
    4.300000    1.506090    3.231516    2.755530
    4.400000    1.865619    3.743869    3.214855
    4.500000    2.254592    4.576063    3.618468
    4.600000    2.813987    5.026209    4.115376
    4.700000    3.255256    5.473627    4.483488
    4.800000    3.849552    6.043845    4.862734
    4.900000    4.512155    6.117574    5.228621
    5.000000    5.270507    6.445506    5.560451
    5.100000    5.819848    6.467704    5.877332
    5.200000    6.389154    6.819014    5.976144
    5.300000    6.798053    7.294852    5.944731
    5.400000    6.730346    7.199449    6.232764
    5.500000    6.905365    6.878286    6.692516
    5.600000    7.219848    6.720517    6.835683
    5.700000    7.296892    6.685834    6.884534
    5.800000    7.449505    6.651843    7.013237
    5.900000    7.486829    6.636954    6.857895
    6.000000    7.261292    6.857416    6.783879
    6.100000    7.306080    6.885912    7.070806
    6.200000    7.534921    6.739144    7.068934
    6.300000    7.490785    6.320309    6.839099
    6.400000    7.285401    5.782983    6.747972
    6.500000    7.235110    5.634604    6.598276
```

### At 300 K, pattern 1, reversed

The least gap on the mesh is 2.9703 eV. VASP printed these diagonal components:

```
  frequency dependent IMAGINARY DIELECTRIC FUNCTION (independent particle, no local field effects) density-density
     E(ev)      X         Y         Z
    2.500000    0.000000    0.000000    0.000000
    2.600000    0.000000    0.000000    0.000000
    2.700000    0.000001    0.000000    0.000001
    2.800000    0.000296    0.000061    0.000255
    2.900000    0.010778    0.001884    0.008133
    3.000000    0.056839    0.018132    0.049254
    3.100000    0.077320    0.100055    0.113838
    3.200000    0.174226    0.242315    0.178080
    3.300000    0.379354    0.454191    0.247006
    3.400000    0.438660    0.603690    0.325427
    3.500000    0.451610    0.811510    0.499415
    3.600000    0.558484    1.111871    0.705041
    3.700000    0.677279    1.488043    0.862768
    3.800000    0.732007    1.856476    0.908280
    3.900000    0.887811    2.380543    1.107829
    4.000000    1.133411    2.710015    1.500867
    4.100000    1.305783    2.840341    1.811749
    4.200000    1.542215    3.190642    2.092958
    4.300000    1.744491    3.803455    2.434837
    4.400000    1.820341    4.461337    2.784766
    4.500000    2.062829    4.825028    3.223258
    4.600000    2.436357    5.011739    3.680326
    4.700000    3.006756    5.198525    4.517354
    4.800000    3.809618    5.426883    5.134805
    4.900000    4.462669    5.466102    5.528634
    5.000000    5.041676    5.780483    6.079288
    5.100000    5.451773    6.287506    6.238406
    5.200000    5.616220    6.864193    6.596194
    5.300000    6.216496    7.222179    6.767527
    5.400000    6.722701    7.063645    6.659571
    5.500000    7.166014    6.974092    6.856986
    5.600000    7.514177    7.024603    7.061236
    5.700000    7.548596    6.840391    7.154920
    5.800000    7.547113    6.662031    7.206841
    5.900000    7.571985    6.631826    7.155952
    6.000000    7.608595    6.519339    7.054831
    6.100000    7.479209    5.957895    6.891847
    6.200000    7.307527    5.720280    6.848934
    6.300000    7.344140    5.652252    6.661199
    6.400000    7.029634    5.410486    6.461140
    6.500000    6.853597    5.245247    6.242541
```

### At 300 K, pattern 2, forward

The least gap on the mesh is 2.7894 eV. VASP printed these diagonal components:

```
  frequency dependent IMAGINARY DIELECTRIC FUNCTION (independent particle, no local field effects) density-density
     E(ev)      X         Y         Z
    2.500000    0.000001    0.000001    0.000000
    2.600000    0.000215    0.000188    0.000057
    2.700000    0.011189    0.011248    0.002495
    2.800000    0.137671    0.126460    0.022546
    2.900000    0.415400    0.334281    0.054313
    3.000000    0.373014    0.286785    0.063166
    3.100000    0.290491    0.190803    0.072215
    3.200000    0.329889    0.264115    0.119619
    3.300000    0.386994    0.351491    0.139059
    3.400000    0.409782    0.413539    0.161908
    3.500000    0.615759    0.711378    0.304303
    3.600000    0.602202    1.064565    0.535548
    3.700000    0.567833    1.287185    0.733946
    3.800000    0.566203    1.632099    0.983981
    3.900000    0.731454    2.072610    1.300550
    4.000000    0.875006    2.524256    1.758857
    4.100000    1.080127    2.793286    2.225809
    4.200000    1.253770    3.008885    2.439787
    4.300000    1.559025    3.487014    2.593072
    4.400000    1.916522    4.069411    2.846039
    4.500000    2.222896    4.491272    3.218797
    4.600000    2.413211    4.750950    3.739452
    4.700000    2.887481    5.080591    4.402652
    4.800000    3.719479    5.397056    5.034140
    4.900000    4.338728    5.821846    5.380588
    5.000000    5.118093    6.123176    5.757026
    5.100000    5.834939    6.335035    5.951431
    5.200000    6.298773    6.715654    5.995576
    5.300000    6.834483    7.220091    6.296026
    5.400000    7.307463    7.274371    6.610931
    5.500000    7.275135    6.944872    6.874996
    5.600000    7.019322    6.687445    7.083933
    5.700000    7.269249    6.684982    7.318196
    5.800000    7.391355    6.564703    7.152902
    5.900000    7.402787    6.628761    6.782100
    6.000000    7.271627    6.708430    6.604990
    6.100000    7.517569    6.484918    6.713585
    6.200000    7.605993    6.227690    6.879008
    6.300000    7.364432    6.167781    6.607908
    6.400000    7.285701    5.989964    6.462365
    6.500000    6.910416    5.686514    6.210810
```

### At 300 K, pattern 2, reversed

The least gap on the mesh is 2.7765 eV. VASP printed these diagonal components:

```
  frequency dependent IMAGINARY DIELECTRIC FUNCTION (independent particle, no local field effects) density-density
     E(ev)      X         Y         Z
    2.500000    0.000000    0.000001    0.000000
    2.600000    0.000022    0.000140    0.000064
    2.700000    0.002126    0.004095    0.002380
    2.800000    0.046311    0.036367    0.032569
    2.900000    0.196649    0.127172    0.137417
    3.000000    0.266016    0.170480    0.163572
    3.100000    0.267336    0.305313    0.178729
    3.200000    0.288230    0.529367    0.189689
    3.300000    0.336992    0.610664    0.293809
    3.400000    0.453377    0.638672    0.460323
    3.500000    0.521700    0.757975    0.572356
    3.600000    0.559381    1.112939    0.723472
    3.700000    0.725035    1.442308    0.961207
    3.800000    0.883481    1.835411    1.316023
    3.900000    1.142802    2.333542    1.562266
    4.000000    1.343694    2.796823    1.760375
    4.100000    1.515514    3.182999    2.153536
    4.200000    1.798881    3.502368    2.496398
    4.300000    2.181041    3.871017    2.843092
    4.400000    2.380002    4.193356    3.286305
    4.500000    2.537913    4.639889    3.641686
    4.600000    2.781599    5.293443    4.011972
    4.700000    3.450919    5.888233    4.609077
    4.800000    4.471385    5.941774    5.388177
    4.900000    5.222755    5.836285    5.981552
    5.000000    5.697910    6.016357    6.156122
    5.100000    5.802588    6.636278    6.103016
    5.200000    6.103208    6.884185    6.292625
    5.300000    6.499146    6.694498    6.340054
    5.400000    6.752225    6.924111    6.387004
    5.500000    7.037687    6.871166    6.597227
    5.600000    7.148488    6.627462    6.815002
    5.700000    6.851781    6.483669    6.917239
    5.800000    6.829488    6.606629    6.898361
    5.900000    6.913630    6.698341    6.904863
    6.000000    7.135096    6.539275    6.871267
    6.100000    7.483490    6.299812    6.985205
    6.200000    7.427970    5.830973    6.922599
    6.300000    7.221158    5.666731    6.526515
    6.400000    7.086440    5.651892    6.540850
    6.500000    6.738405    5.319356    6.564446
```

### The onset and the weight

VASP's data file has the same curves more finely. Averaged over the three directions, over steps of 0.02 eV, and over each pair of arrangements, they are:

```
E (eV), at rest, pattern 1, pattern 2
2.60 0.0000 0.0001 0.0001
2.62 0.0000 0.0001 0.0003
2.64 0.0000 0.0003 0.0007
2.66 0.0000 0.0007 0.0015
2.68 0.0000 0.0013 0.0030
2.70 0.0000 0.0023 0.0057
2.72 0.0000 0.0038 0.0104
2.74 0.0000 0.0062 0.0180
2.76 0.0000 0.0095 0.0294
2.78 0.0000 0.0140 0.0457
2.80 0.0000 0.0199 0.0673
2.82 0.0000 0.0274 0.0940
2.84 0.0000 0.0366 0.1245
2.86 0.0000 0.0475 0.1562
2.88 0.0000 0.0597 0.1859
2.90 0.0000 0.0726 0.2104
2.92 0.0000 0.0855 0.2269
2.94 0.0001 0.0974 0.2347
2.96 0.0003 0.1073 0.2345
2.98 0.0007 0.1150 0.2287
3.00 0.0015 0.1202 0.2206
3.02 0.0028 0.1234 0.2130
3.04 0.0050 0.1256 0.2082
3.06 0.0085 0.1280 0.2073
3.08 0.0135 0.1316 0.2106
3.10 0.0203 0.1372 0.2177
3.12 0.0294 0.1455 0.2279
3.14 0.0409 0.1568 0.2407
3.16 0.0552 0.1709 0.2552
3.18 0.0725 0.1879 0.2708
3.20 0.0932 0.2073 0.2868
3.22 0.1171 0.2288 0.3023
3.24 0.1435 0.2516 0.3168
3.26 0.1714 0.2746 0.3301
3.28 0.1990 0.2966 0.3421
3.30 0.2245 0.3163 0.3532
3.32 0.2456 0.3329 0.3639
3.34 0.2607 0.3464 0.3752
3.36 0.2687 0.3581 0.3881
3.38 0.2693 0.3699 0.4037
3.40 0.2640 0.3840 0.4232
3.42 0.2551 0.4025 0.4473
3.44 0.2462 0.4265 0.4761
3.46 0.2412 0.4562 0.5088
3.48 0.2433 0.4904 0.5441
3.50 0.2540 0.5274 0.5806
3.52 0.2732 0.5653 0.6174
3.54 0.2991 0.6026 0.6542
3.56 0.3292 0.6386 0.6912
3.58 0.3616 0.6735 0.7286
3.60 0.3953 0.7079 0.7663
3.62 0.4299 0.7430 0.8041
3.64 0.4652 0.7793 0.8416
3.66 0.5005 0.8172 0.8784
3.68 0.5342 0.8560 0.9153
3.70 0.5642 0.8951 0.9531
3.72 0.5889 0.9335 0.9933
3.74 0.6081 0.9708 1.0377
3.76 0.6228 1.0076 1.0872
3.78 0.6360 1.0452 1.1425
3.80 0.6508 1.0850 1.2031
3.82 0.6707 1.1282 1.2675
3.84 0.6977 1.1754 1.3336
3.86 0.7322 1.2261 1.3993
3.88 0.7731 1.2794 1.4628
3.90 0.8188 1.3337 1.5238
3.92 0.8676 1.3879 1.5831
3.94 0.9195 1.4410 1.6428
3.96 0.9752 1.4922 1.7055
3.98 1.0357 1.5413 1.7724
4.00 1.1007 1.5881 1.8433
4.02 1.1678 1.6330 1.9156
4.04 1.2330 1.6767 1.9858
4.06 1.2917 1.7207 2.0504
4.08 1.3407 1.7674 2.1077
4.10 1.3797 1.8191 2.1583
4.12 1.4119 1.8779 2.2050
4.14 1.4434 1.9446 2.2515
4.16 1.4814 2.0186 2.3012
4.18 1.5320 2.0979 2.3562
4.20 1.5988 2.1801 2.4170
4.22 1.6816 2.2628 2.4824
4.24 1.7772 2.3443 2.5506
4.26 1.8808 2.4240 2.6196
4.28 1.9878 2.5022 2.6881
4.30 2.0945 2.5793 2.7557
4.32 2.1988 2.6564 2.8233
4.34 2.2993 2.7344 2.8923
4.36 2.3955 2.8143 2.9640
4.38 2.4866 2.8967 3.0387
4.40 2.5722 2.9820 3.1153
4.42 2.6530 3.0696 3.1915
4.44 2.7306 3.1589 3.2648
4.46 2.8077 3.2487 3.3335
4.48 2.8873 3.3381 3.3975
4.50 2.9724 3.4266 3.4588
4.52 3.0646 3.5140 3.5206
4.54 3.1639 3.6000 3.5868
4.56 3.2677 3.6841 3.6600
4.58 3.3710 3.7663 3.7419
4.60 3.4672 3.8474 3.8322
4.62 3.5494 3.9293 3.9302
4.64 3.6125 4.0153 4.0349
4.66 3.6554 4.1086 4.1460
4.68 3.6814 4.2113 4.2635
4.70 3.6985 4.3229 4.3867
4.72 3.7175 4.4401 4.5138
4.74 3.7499 4.5573 4.6413
4.76 3.8057 4.6682 4.7655
4.78 3.8914 4.7677 4.8829
4.80 4.0093 4.8538 4.9914
4.82 4.1563 4.9286 5.0908
4.84 4.3251 4.9968 5.1824
4.86 4.5060 5.0647 5.2680
4.88 4.6892 5.1380 5.3501
4.90 4.8673 5.2199 5.4303
4.92 5.0375 5.3107 5.5096
4.94 5.2006 5.4081 5.5882
4.96 5.3588 5.5078 5.6654
4.98 5.5138 5.6051 5.7400
5.00 5.6641 5.6957 5.8112
5.02 5.8046 5.7770 5.8781
5.04 5.9281 5.8483 5.9407
5.06 6.0270 5.9110 5.9996
5.08 6.0959 5.9682 6.0558
5.10 6.1339 6.0239 6.1105
5.12 6.1447 6.0824 6.1647
5.14 6.1363 6.1467 6.2190
5.16 6.1190 6.2180 6.2735
5.18 6.1030 6.2955 6.3279
5.20 6.0963 6.3768 6.3816
5.22 6.1035 6.4582 6.4347
5.24 6.1253 6.5356 6.4873
5.26 6.1599 6.6048 6.5401
5.28 6.2041 6.6625 6.5935
5.30 6.2550 6.7064 6.6473
5.32 6.3106 6.7357 6.7005
5.34 6.3703 6.7521 6.7514
5.36 6.4350 6.7594 6.7984
5.38 6.5061 6.7629 6.8402
5.40 6.5852 6.7685 6.8756
5.42 6.6729 6.7809 6.9036
5.44 6.7679 6.8026 6.9234
5.46 6.8664 6.8334 6.9346
5.48 6.9623 6.8710 6.9374
5.50 7.0491 6.9122 6.9332
5.52 7.1208 6.9531 6.9243
5.54 7.1734 6.9904 6.9137
5.56 7.2059 7.0217 6.9044
5.58 7.2196 7.0458 6.8986
5.60 7.2178 7.0622 6.8972
5.62 7.2054 7.0716 6.8999
5.64 7.1883 7.0750 6.9053
5.66 7.1731 7.0742 6.9116
5.68 7.1658 7.0713 6.9171
5.70 7.1702 7.0687 6.9207
5.72 7.1880 7.0685 6.9219
5.74 7.2178 7.0716 6.9207
5.76 7.2571 7.0774 6.9173
5.78 7.3030 7.0838 6.9126
5.80 7.3539 7.0882 6.9073
5.82 7.4083 7.0884 6.9023
5.84 7.4636 7.0840 6.8983
5.86 7.5142 7.0759 6.8952
5.88 7.5524 7.0662 6.8922
5.90 7.5708 7.0570 6.8883
5.92 7.5654 7.0492 6.8825
5.94 7.5381 7.0425 6.8748
5.96 7.4971 7.0354 6.8662
5.98 7.4537 7.0263 6.8589
6.00 7.4184 7.0140 6.8555
6.02 7.3966 6.9985 6.8582
6.04 7.3872 6.9810 6.8676
6.06 7.3838 6.9631 6.8824
6.08 7.3779 6.9465 6.8993
6.10 7.3631 6.9321 6.9136
6.12 7.3378 6.9197 6.9202
6.14 7.3058 6.9084 6.9149
6.16 7.2741 6.8971 6.8950
6.18 7.2492 6.8846 6.8609
6.20 7.2339 6.8697 6.8153
6.22 7.2258 6.8515 6.7630
6.24 7.2179 6.8286 6.7099
6.26 7.2014 6.7993 6.6616
6.28 7.1688 6.7624 6.6221
6.30 7.1167 6.7175 6.5930
6.32 7.0473 6.6658 6.5734
6.34 6.9673 6.6099 6.5597
6.36 6.8867 6.5537 6.5467
6.38 6.8153 6.5006 6.5289
6.40 6.7607 6.4534 6.5022
6.42 6.7264 6.4130 6.4643
6.44 6.7106 6.3793 6.4161
6.46 6.7076 6.3508 6.3599
6.48 6.7086 6.3256 6.2995
6.50 6.7043 6.3015 6.2385
6.52 6.6868 6.2762 6.1795
6.54 6.6515 6.2476 6.1245
```

Each is summed from zero, a row standing for 0.01 eV on either side, and the table gives the photon energy by which the area reaches each value. Areas are used since the mesh leaves spikes in the curve itself.

| Area under ε₂ from zero (eV) | Reached at rest by (eV) | At 300 K, pattern 1 (eV) | At 300 K, pattern 2 (eV) | Shift (meV) |
| --- | --- | --- | --- | --- |
| 0.01 | 3.235 | 2.953 | 2.863 | −327 ± 45 |
| 0.03 | 3.334 | 3.114 | 2.957 | −299 ± 79 |
| 0.1 | 3.589 | 3.384 | 3.246 | −274 ± 69 |
| 0.3 | 3.917 | 3.708 | 3.633 | −246 ± 38 |
| 1 | 4.372 | 4.187 | 4.113 | −222 ± 37 |
| 3 | 4.929 | 4.780 | 4.733 | −173 ± 24 |

The area in each window, in eV, shows how the motion changes the absorption there.

| Window (eV) | At rest | At 300 K |
| --- | --- | --- |
| 2.5 to 3.0 | 0.0000 | 0.0276 ± 0.0122 |
| 3.0 to 3.5 | 0.0724 | 0.1509 ± 0.0154 |
| 3.5 to 4.0 | 0.3085 | 0.5360 ± 0.0283 |
| 4.0 to 4.5 | 0.9674 | 1.2577 ± 0.0526 |
| 4.5 to 5.0 | 2.0336 | 2.3038 ± 0.0233 |
| 5.0 to 5.5 | 3.1454 | 3.2308 ± 0.0111 |
| 5.5 to 6.0 | 3.6591 | 3.4884 ± 0.0379 |
| 6.0 to 6.5 | 3.5526 | 3.3514 ± 0.0120 |

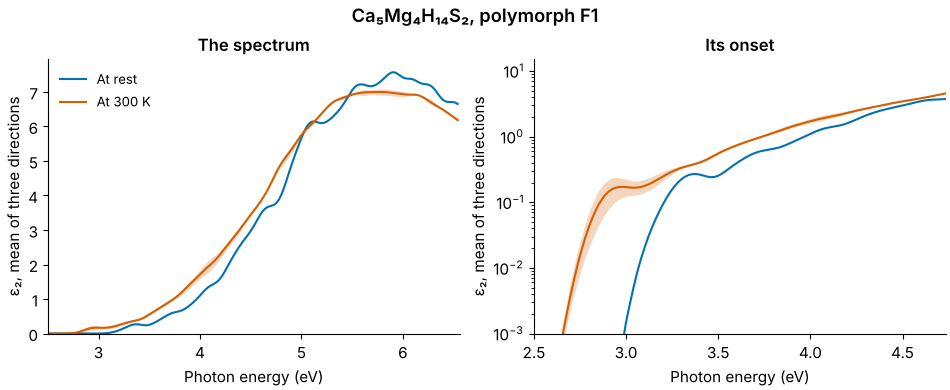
The imaginary part of the permittivity in a supercell of 100 atoms, at rest and displaced as at 300 K, on a linear and a logarithmic scale. The shading spans the two pairs of arrangements. Both curves have the same Gaussian smearing of 0.1 eV.

### Limits

The mesh's least gap at rest is 3.15 eV, against 3.13 eV at the wave vectors where the gap's shift is followed,
  and 3.09 eV on a later band path. A mesh this coarse can leave false peaks in either curve, and no finer one was tried.

The smallest areas can follow the smearing's tail and each arrangement's outermost levels, whose least gaps on the mesh are 2.82, 2.97, 2.79 and 2.78 eV. Those depend on the supercell's size, so these shifts aren't the gap's.

Electrons and holes don't interact, the gap is that of r²SCAN+rVV10, and spin–orbit coupling, thermal expansion and polar waves longer than the supercell are left out.

The bars are half the difference between two pairs of arrangements, and at least one in the last digit. They cover sampling alone, and two pairs can agree by chance.

The displacements are those of PET-MAD's harmonic phonons, and DFT's restoring work on them is 1.16 times the harmonic one.

### Wall time and hardware

VASP, r²SCAN+rVV10, self-consistent density and optical spectrum of a supercell of 100 atoms: 10 min of wall time in one run, on 60 virtual x86-64 CPUs of shared hosts, with one rank on each or on every other one
VASP, r²SCAN+rVV10, self-consistent density and optical spectrum of a supercell of 100 atoms: a median of 16 min of wall time each (14 to 19 over 4 runs, to the nearest minute), on 16 virtual x86-64 CPUs of shared hosts
